# The electronic structure of Ca5Mg4H14S2, state by state (part 1 of 2)

The nominal charges in Ca5Mg4H14S2 are Ca +2, Mg +2, H -1 and S -2. A search with a learned interatomic potential found its low states, of which a few were chosen to stand for the rest. The states were relaxed in DFT (VASP 6.6.1, r²SCAN+rVV10, PAW, a cutoff of 600 eV, no spin-orbit coupling and no U), keeping their symmetry. They were picked by the potential's energies, as the lowest states of the close polymorphs and of some unlike ones, with samples of the orderings, so some low states are left out. The relaxations used a coarser k-mesh than the final energies and bands. A structure is given by its space group, its conventional cell in Å and degrees, and one atom of each site, with its Wyckoff position and fractional coordinates. Wave vectors and meshes refer to the primitive cell that was calculated, which isn't always the one printed. An atom's neighbours are those within 1.2 times the distance of its nearest, with each distance scaled by the two atoms' covalent radii, and any within the sum of those radii.

F1-1, one ordering of polymorph F1, has 50 atoms in the cell that was calculated.
Its relaxation, from the learned potential's structure, with the volume in Å³/atom, the pressure in GPa, the largest force in eV/Å and the energy in meV/atom above the last step's:
12.200 +0.02 0.081 +0.16
11.958 +1.04 0.076 +0.86
12.191 -0.10 0.018 0.00
Relaxed:
P1; a 7.296, b 9.063, c 9.837, α 75.2, β 79.3, γ 78.3
Ca 0.951 0.061 0.064
Ca 0.088 0.347 0.217
Ca 0.408 0.629 0.665
Ca 0.738 0.715 0.266
Ca 0.052 0.015 0.698
Ca 0.449 0.047 0.076
Ca 0.595 0.347 0.208
Ca 0.911 0.648 0.635
Ca 0.234 0.714 0.267
Ca 0.554 0.019 0.698
Mg 0.885 0.997 0.385
Mg 0.747 0.397 0.531
Mg 0.576 0.682 0.954
Mg 0.690 0.304 0.855
Mg 0.372 0.028 0.411
Mg 0.253 0.393 0.531
Mg 0.069 0.682 0.955
Mg 0.184 0.319 0.870
H 0.663 0.633 0.498
H 0.940 0.762 0.399
H 0.873 0.191 0.244
H 0.615 0.738 0.747
H 0.356 0.902 0.594
H 0.783 0.433 0.329
H 0.489 0.404 0.567
H 0.277 0.176 0.620
H 0.700 0.470 0.706
H 0.095 0.104 0.445
H 0.776 0.191 0.655
H 0.033 0.630 0.167
H 0.174 0.197 0.052
H 0.116 0.963 0.243
H 0.176 0.464 0.706
H 0.233 0.631 0.499
H 0.376 0.183 0.243
H 0.105 0.737 0.748
H 0.854 0.921 0.590
H 0.300 0.428 0.328
H 0.992 0.444 0.516
H 0.593 0.102 0.447
H 0.980 0.202 0.839
H 0.440 0.869 0.295
H 0.464 0.198 0.843
H 0.532 0.625 0.169
H 0.667 0.197 0.042
H 0.742 0.965 0.242
S 0.275 0.886 0.942
S 0.869 0.474 0.978
S 0.772 0.888 0.944
S 0.370 0.477 0.970
Ca has 7 to 10 H/S at 2.19–3.32 Å (uncounted ones from 2.71); Mg has 5 to 7 H/S at 1.81–2.81 Å (uncounted ones from 2.37).
By those neighbours, the Ca polyhedra share corners, edges and faces with one another and form a three-dimensional network; the Mg polyhedra share corners and edges with one another and form chains. All the bonds between cations and anions together form a three-dimensional network.

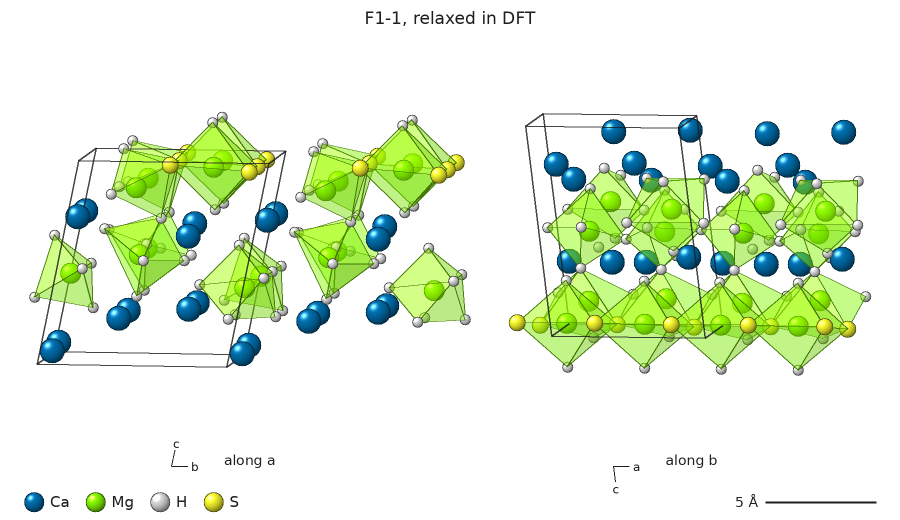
F1-1, relaxed in DFT, seen along a (left) and along b (right), with its conventional cell outlined. Polyhedra are drawn round Mg, and the bonds of Ca are left out.

Volume 12.19 Å³/atom. Energy 0.0 meV/atom above DFT's lowest, where the learned potential had 0.0 above its own lowest of these.
On the final k-mesh, 4×3×3, the largest force is 0.018 eV/Å.
The gap is 3.14 eV, and the smallest direct one 3.17 eV.
The valence top lies at k = (0.000, 0.333, 0.000) in the calculated cell's axes, and is, by the weights at the k-mesh's own edge, 68% H s, 14% Ca d and 11% S p. Its inverse masses along x, y and z are 0.72, 0.67 and 0.51 per electron mass.
The conduction bottom lies at k = (0.250, 0.000, 0.333) in the calculated cell's axes, and is, by the weights at the k-mesh's own edge, 72% Ca d, 9% Ca s, 5% Mg s and 3% H p. Its inverse masses along x, y and z are 0.62, 0.63 and 0.67 per electron mass.
The relaxation and the bands in r²SCAN+rVV10 took 2965 s on 16 CPU cores (Intel(R) Xeon(R) Processor @ 2.80GHz).
In our DFT code, on that code's own k-mesh, r²SCAN without rVV10 gives a gap of 3.15 eV and the hybrid with 23.0% exact exchange 4.61 eV. That share is 1/ε∞, with ε∞ = 4.35 from r²SCAN's linear response for this state. Adding the shift gives 4.60 eV.
The bands nearest the valence top, in eV from it:
Γ: -1.04 -0.99 -0.92 -0.89 -0.80 -0.69 -0.56 -0.18 3.15 3.30 3.42 3.68 4.08 4.13 4.25 4.35
X: -1.23 -1.21 -1.19 -1.03 -0.96 -0.91 -0.59 -0.46 3.31 3.35 3.60 3.70 4.11 4.19 4.27 4.42
Y: -1.00 -0.95 -0.91 -0.80 -0.75 -0.72 -0.66 -0.17 3.16 3.59 3.62 3.70 3.91 4.08 4.20 4.41
Z: -1.05 -1.01 -1.00 -0.87 -0.79 -0.51 -0.46 0.04 3.22 3.29 3.64 3.77 3.96 4.10 4.20 4.26
R: -1.18 -1.12 -1.05 -0.93 -0.63 -0.62 -0.50 -0.29 3.41 3.55 3.69 3.78 4.03 4.12 4.29 4.30
T: -1.01 -0.90 -0.86 -0.80 -0.79 -0.52 -0.39 -0.15 3.18 3.27 3.54 3.75 4.04 4.08 4.25 4.36
U: -1.24 -1.16 -1.11 -1.04 -0.71 -0.61 -0.55 -0.33 3.26 3.33 3.50 3.65 3.99 4.10 4.16 4.24
V: -1.22 -1.18 -1.12 -1.11 -0.94 -0.82 -0.55 -0.34 3.23 3.58 3.62 3.70 4.04 4.12 4.27 4.37
0.2 of the way from Γ to X: -1.06 -0.98 -0.93 -0.89 -0.87 -0.70 -0.58 -0.19 3.17 3.31 3.42 3.71 4.10 4.17 4.24 4.37
0.4 of the way from Γ to X: -1.21 -1.03 -0.94 -0.93 -0.86 -0.74 -0.66 -0.23 3.22 3.32 3.44 3.80 4.10 4.23 4.26 4.39
0.6 of the way from Γ to X: -1.22 -1.12 -0.99 -0.94 -0.84 -0.80 -0.76 -0.30 3.30 3.32 3.46 3.91 4.05 4.22 4.32 4.38
0.8 of the way from Γ to X: -1.23 -1.19 -1.08 -1.02 -0.91 -0.88 -0.67 -0.39 3.31 3.35 3.51 3.83 4.09 4.19 4.30 4.40
0.2 of the way from Y to Γ: -1.00 -0.97 -0.92 -0.80 -0.78 -0.74 -0.63 -0.17 3.15 3.55 3.57 3.74 3.95 4.09 4.20 4.41
0.4 of the way from Y to Γ: -1.03 -1.00 -0.92 -0.82 -0.80 -0.75 -0.59 -0.17 3.15 3.46 3.51 3.75 4.00 4.12 4.20 4.39
0.6 of the way from Y to Γ: -1.04 -0.99 -0.92 -0.85 -0.80 -0.74 -0.56 -0.17 3.15 3.37 3.46 3.72 4.04 4.14 4.22 4.37
0.8 of the way from Y to Γ: -1.04 -0.99 -0.92 -0.88 -0.80 -0.71 -0.56 -0.18 3.15 3.32 3.43 3.69 4.07 4.14 4.25 4.36
0.2 of the way from Γ to Z: -1.04 -1.00 -0.94 -0.86 -0.80 -0.73 -0.53 -0.15 3.14 3.32 3.41 3.71 4.03 4.13 4.25 4.35
0.4 of the way from Γ to Z: -1.05 -1.00 -0.95 -0.87 -0.81 -0.76 -0.49 -0.09 3.14 3.37 3.42 3.79 3.96 4.11 4.24 4.33
0.6 of the way from Γ to Z: -1.05 -1.01 -0.98 -0.86 -0.79 -0.70 -0.46 -0.02 3.16 3.35 3.49 3.83 3.93 4.12 4.22 4.30
0.8 of the way from Γ to Z: -1.05 -1.01 -0.99 -0.86 -0.79 -0.57 -0.45 0.03 3.20 3.31 3.58 3.80 3.94 4.12 4.20 4.27
0.2 of the way from R to Γ: -1.22 -1.15 -1.00 -0.89 -0.69 -0.61 -0.57 -0.25 3.40 3.52 3.60 3.83 3.99 4.17 4.26 4.32
0.4 of the way from R to Γ: -1.20 -1.04 -0.98 -0.82 -0.76 -0.70 -0.64 -0.20 3.34 3.42 3.58 3.70 4.02 4.22 4.29 4.33
0.6 of the way from R to Γ: -1.20 -1.03 -0.89 -0.86 -0.78 -0.71 -0.66 -0.18 3.23 3.37 3.50 3.68 4.05 4.21 4.34 4.40
0.8 of the way from R to Γ: -1.07 -0.96 -0.92 -0.90 -0.82 -0.69 -0.59 -0.18 3.17 3.33 3.43 3.68 4.08 4.16 4.29 4.37
0.2 of the way from Γ to T: -1.04 -0.99 -0.92 -0.85 -0.80 -0.69 -0.57 -0.16 3.14 3.31 3.40 3.73 4.06 4.13 4.24 4.37
0.4 of the way from Γ to T: -1.03 -0.99 -0.92 -0.82 -0.79 -0.70 -0.58 -0.12 3.13 3.32 3.40 3.84 4.04 4.11 4.21 4.37
0.6 of the way from Γ to T: -1.00 -0.97 -0.89 -0.83 -0.80 -0.66 -0.52 -0.10 3.14 3.30 3.45 3.87 4.04 4.09 4.19 4.35
0.8 of the way from Γ to T: -1.01 -0.94 -0.87 -0.80 -0.79 -0.57 -0.44 -0.12 3.16 3.28 3.51 3.79 4.06 4.07 4.22 4.36
0.2 of the way from U to Γ: -1.24 -1.19 -1.07 -0.95 -0.75 -0.65 -0.59 -0.28 3.28 3.34 3.46 3.71 4.01 4.06 4.22 4.29
0.4 of the way from U to Γ: -1.20 -1.16 -1.00 -0.90 -0.78 -0.70 -0.63 -0.21 3.29 3.37 3.44 3.81 3.97 4.09 4.29 4.33
0.6 of the way from U to Γ: -1.18 -1.03 -0.95 -0.91 -0.84 -0.73 -0.59 -0.17 3.23 3.37 3.46 3.75 3.98 4.15 4.28 4.38
0.8 of the way from U to Γ: -1.07 -0.97 -0.93 -0.91 -0.83 -0.73 -0.55 -0.17 3.17 3.33 3.44 3.68 4.06 4.14 4.27 4.36
0.2 of the way from Γ to V: -1.06 -0.97 -0.93 -0.89 -0.86 -0.72 -0.56 -0.19 3.15 3.34 3.44 3.71 4.10 4.16 4.26 4.37
0.4 of the way from Γ to V: -1.19 -1.04 -0.94 -0.90 -0.85 -0.80 -0.63 -0.21 3.15 3.44 3.53 3.79 4.09 4.20 4.29 4.36
0.6 of the way from Γ to V: -1.23 -1.12 -1.01 -0.95 -0.83 -0.77 -0.71 -0.25 3.16 3.53 3.59 3.88 4.00 4.18 4.27 4.39
0.8 of the way from Γ to V: -1.25 -1.21 -1.08 -0.99 -0.93 -0.82 -0.60 -0.31 3.20 3.58 3.62 3.75 4.07 4.13 4.24 4.39
The density of states per eV and atom, smeared by 0.1 eV, against the energy in eV from the valence top. An orbital's share counts only what lies in the atoms' spheres. Energies with no states are left out. Columns: total, H s, S p, Ca d.
-6.4: 0.01 0.00 0.00 0.00
-6.2: 0.05 0.01 0.00 0.00
-6.0: 0.08 0.02 0.00 0.00
-5.8: 0.03 0.01 0.00 0.00
-5.6: 0.12 0.02 0.00 0.00
-5.4: 0.10 0.02 0.00 0.00
-5.2: 0.06 0.01 0.00 0.00
-5.0: 0.19 0.04 0.01 0.00
-4.8: 0.14 0.03 0.01 0.00
-4.6: 0.13 0.02 0.00 0.00
-4.4: 0.21 0.04 0.01 0.00
-4.2: 0.22 0.04 0.01 0.00
-4.0: 0.19 0.03 0.01 0.00
-3.8: 0.20 0.04 0.01 0.00
-3.6: 0.20 0.04 0.01 0.00
-3.4: 0.32 0.06 0.01 0.01
-3.2: 0.24 0.05 0.01 0.00
-3.0: 0.32 0.07 0.01 0.01
-2.8: 0.34 0.07 0.01 0.01
-2.6: 0.39 0.09 0.02 0.01
-2.4: 0.43 0.09 0.02 0.02
-2.2: 0.43 0.08 0.03 0.02
-2.0: 0.39 0.08 0.03 0.02
-1.8: 0.42 0.08 0.04 0.02
-1.6: 0.49 0.09 0.05 0.02
-1.4: 0.47 0.09 0.05 0.02
-1.2: 0.47 0.10 0.04 0.03
-1.0: 0.47 0.09 0.05 0.02
-0.8: 0.38 0.07 0.05 0.02
-0.6: 0.25 0.05 0.03 0.01
-0.4: 0.11 0.03 0.01 0.01
-0.2: 0.11 0.03 0.00 0.01
0.0: 0.05 0.01 0.00 0.00
3.0: 0.02 0.00 0.00 0.01
3.2: 0.17 0.00 0.00 0.04
3.4: 0.23 0.00 0.00 0.06
3.6: 0.20 0.00 0.00 0.05
3.8: 0.15 0.00 0.00 0.04
4.0: 0.26 0.00 0.00 0.08
4.2: 0.37 0.01 0.00 0.12
4.4: 0.36 0.01 0.00 0.13
4.6: 0.43 0.01 0.00 0.16
4.8: 0.43 0.01 0.00 0.16
5.0: 0.48 0.01 0.00 0.19
5.2: 0.48 0.01 0.00 0.20
5.4: 0.54 0.01 0.00 0.23
5.6: 0.52 0.01 0.00 0.23
5.8: 0.55 0.01 0.00 0.24
6.0: 0.56 0.01 0.00 0.26
6.2: 0.57 0.01 0.00 0.28
6.4: 0.57 0.01 0.01 0.29
6.6: 0.60 0.01 0.01 0.31
6.8: 0.62 0.01 0.01 0.32
7.0: 0.67 0.01 0.01 0.36
7.2: 0.64 0.01 0.01 0.35
7.4: 0.65 0.02 0.01 0.35
7.6: 0.62 0.02 0.01 0.33
7.8: 0.59 0.02 0.01 0.31
8.0: 0.57 0.02 0.01 0.28
8.2: 0.56 0.02 0.01 0.26
8.4: 0.49 0.02 0.01 0.20
8.6: 0.44 0.02 0.01 0.17
8.8: 0.44 0.02 0.01 0.15
9.0: 0.46 0.02 0.01 0.15
9.2: 0.44 0.02 0.01 0.13
9.4: 0.46 0.02 0.01 0.13
9.6: 0.43 0.02 0.01 0.12
9.8: 0.42 0.02 0.01 0.11
10.0: 0.42 0.02 0.01 0.10
10.2: 0.42 0.02 0.01 0.09
10.4: 0.39 0.02 0.01 0.08
10.6: 0.41 0.02 0.01 0.08
10.8: 0.39 0.02 0.01 0.07
11.0: 0.40 0.02 0.01 0.07
11.2: 0.38 0.02 0.01 0.07
11.4: 0.37 0.02 0.01 0.06
11.6: 0.37 0.02 0.01 0.06
11.8: 0.37 0.02 0.01 0.05
12.0: 0.34 0.02 0.01 0.05
12.2: 0.33 0.02 0.01 0.04
12.4: 0.35 0.02 0.01 0.04

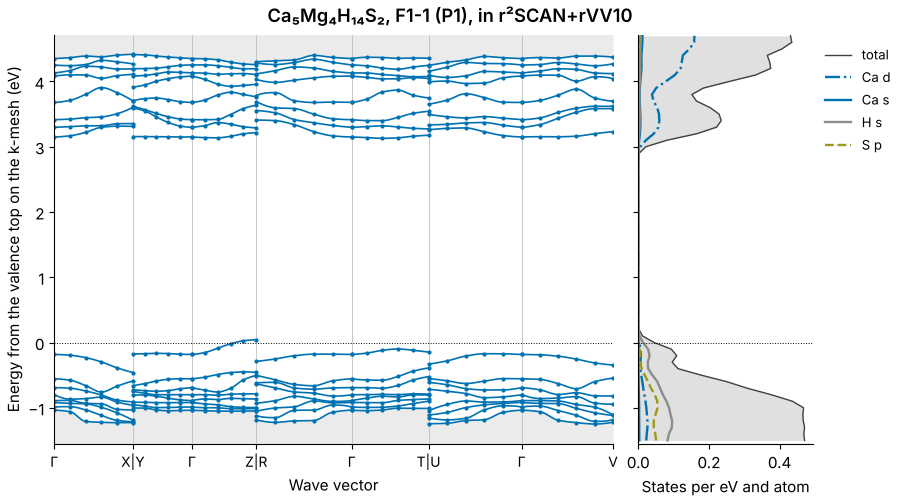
Bands and density of states of F1-1, in its cell of 50 atoms. The gap is 3.14 eV on the k-mesh, which misses an edge, and 3.09 eV along this path. On the mesh the valence top has most weight on H s, and the conduction bottom on Ca d. Dots are calculated levels and lines join them in order of energy; only 16 bands round the valence top were kept, and any others lie in the grey areas.

F1-5, an ordering of polymorph F1, has 50 atoms in the cell that was calculated.
Its relaxation, from the learned potential's structure, with the volume in Å³/atom, the pressure in GPa, the largest force in eV/Å and the energy in meV/atom above the last step's:
12.302 -0.02 0.071 +0.27
12.058 +0.96 0.069 +0.82
12.267 -0.08 0.013 0.00
Relaxed:
P1; a 7.256, b 9.041, c 9.950, α 75.9, β 79.0, γ 78.6
Ca 0.949 0.052 0.069
Ca 0.092 0.349 0.215
Ca 0.406 0.638 0.662
Ca 0.737 0.709 0.271
Ca 0.046 0.014 0.694
Ca 0.443 0.030 0.085
Ca 0.593 0.337 0.215
Ca 0.902 0.653 0.631
Ca 0.557 0.022 0.693
Ca 0.198 0.298 0.846
Mg 0.897 0.993 0.387
Mg 0.743 0.393 0.535
Mg 0.565 0.687 0.955
Mg 0.683 0.312 0.873
Mg 0.381 0.024 0.409
Mg 0.254 0.408 0.519
Mg 0.072 0.688 0.953
Mg 0.220 0.721 0.284
H 0.667 0.632 0.501
H 0.955 0.760 0.402
H 0.881 0.184 0.249
H 0.614 0.737 0.750
H 0.362 0.908 0.593
H 0.770 0.435 0.332
H 0.479 0.399 0.589
H 0.256 0.197 0.639
H 0.712 0.462 0.710
H 0.104 0.084 0.445
H 0.789 0.182 0.622
H 0.059 0.646 0.175
H 0.172 0.190 0.064
H 0.138 0.938 0.231
H 0.162 0.494 0.683
H 0.272 0.635 0.467
H 0.374 0.177 0.242
H 0.100 0.742 0.744
H 0.847 0.917 0.587
H 0.306 0.410 0.329
H 0.990 0.453 0.500
H 0.583 0.116 0.444
H 0.940 0.192 0.844
H 0.449 0.867 0.304
H 0.504 0.185 0.848
H 0.481 0.657 0.173
H 0.660 0.190 0.057
H 0.757 0.954 0.253
S 0.272 0.909 0.915
S 0.863 0.476 0.991
S 0.771 0.880 0.951
S 0.368 0.482 0.964
Ca has 7 to 9 H/S at 2.10–3.53 Å (uncounted ones from 2.57); Mg has 5 or 6 H/S at 1.85–2.74 Å (uncounted ones from 2.14).
By those neighbours, the Ca polyhedra share corners, edges and faces with one another and form a three-dimensional network; the Mg polyhedra share corners and edges with one another and form sheets. All the bonds between cations and anions together form a three-dimensional network.

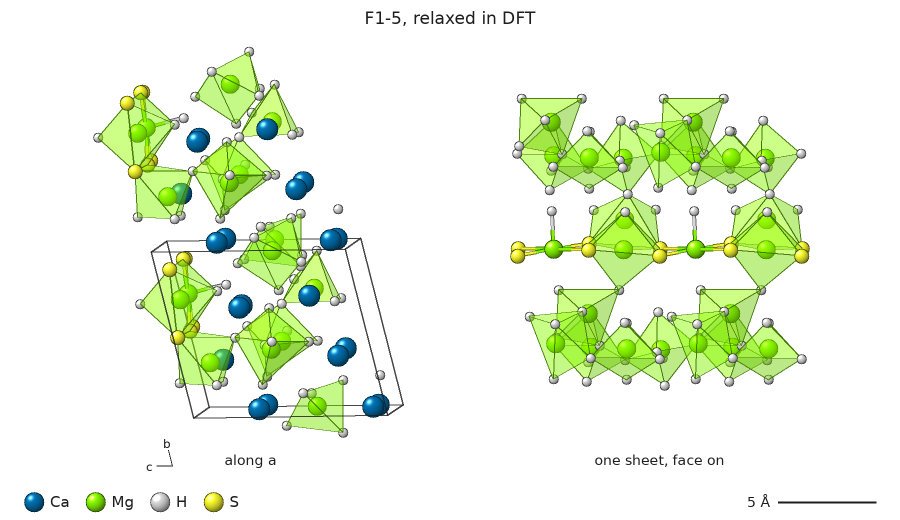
F1-5, relaxed in DFT, seen along a (left) and as one sheet, face on (right), with its conventional cell outlined. Polyhedra are drawn round Mg where four to nine neighbours enclose it, and the bonds of Ca are left out.

Volume 12.27 Å³/atom. Energy +7.7 meV/atom above DFT's lowest, where the learned potential had +8.4 above its own lowest of these.
On the final k-mesh, 4×3×3, the largest force is 0.020 eV/Å.
The gap is 3.27 eV, and the smallest direct one 3.48 eV.
The valence top lies at k = (0.000, -0.333, 0.333) in the calculated cell's axes, and is, by the weights at the k-mesh's own edge, 70% H s, 12% Ca d and 10% S p. Its inverse masses along x, y and z are 0.31, 0.60 and 0.26 per electron mass.
The conduction bottom lies at k = (0.500, 0.000, 0.000) in the calculated cell's axes, and is, by the weights at the k-mesh's own edge, 76% Ca d, 6% Ca s, 5% Mg p, 4% H p and 4% H s. Its inverse masses along x, y and z are 0.57, 0.57 and 1.19 per electron mass.
The relaxation and the bands in r²SCAN+rVV10 took 1456 s on 16 CPU cores (AMD EPYC).
In our DFT code, on that code's own k-mesh, r²SCAN without rVV10 gives a gap of 3.35 eV and the hybrid with 23.0% exact exchange 4.82 eV. That share is 1/ε∞, with ε∞ = 4.35 from r²SCAN's linear response for F1-1, since this one's own ε∞ wasn't calculated. Adding the shift gives 4.74 eV.
The density of states per eV and atom, smeared by 0.1 eV, against the energy in eV from the valence top. An orbital's share counts only what lies in the atoms' spheres. Energies with no states are left out. Columns: total, H s, S p, Ca d.
-6.2: 0.02 0.00 0.00 0.00
-6.0: 0.08 0.02 0.00 0.00
-5.8: 0.05 0.01 0.00 0.00
-5.6: 0.07 0.02 0.00 0.00
-5.4: 0.10 0.02 0.00 0.00
-5.2: 0.08 0.02 0.00 0.00
-5.0: 0.09 0.02 0.00 0.00
-4.8: 0.13 0.03 0.00 0.00
-4.6: 0.14 0.03 0.00 0.00
-4.4: 0.22 0.04 0.01 0.00
-4.2: 0.19 0.03 0.01 0.00
-4.0: 0.20 0.04 0.01 0.00
-3.8: 0.19 0.03 0.01 0.00
-3.6: 0.19 0.03 0.01 0.00
-3.4: 0.27 0.05 0.01 0.00
-3.2: 0.28 0.05 0.01 0.01
-3.0: 0.26 0.05 0.01 0.01
-2.8: 0.35 0.07 0.02 0.01
-2.6: 0.35 0.07 0.02 0.01
-2.4: 0.37 0.08 0.02 0.01
-2.2: 0.44 0.09 0.02 0.02
-2.0: 0.47 0.10 0.03 0.02
-1.8: 0.42 0.08 0.03 0.02
-1.6: 0.42 0.08 0.04 0.02
-1.4: 0.47 0.09 0.05 0.02
-1.2: 0.53 0.10 0.05 0.03
-1.0: 0.48 0.09 0.05 0.03
-0.8: 0.42 0.08 0.05 0.02
-0.6: 0.27 0.05 0.03 0.01
-0.4: 0.19 0.04 0.02 0.01
-0.2: 0.15 0.04 0.01 0.01
0.0: 0.09 0.03 0.00 0.00
3.2: 0.01 0.00 0.00 0.00
3.4: 0.14 0.00 0.00 0.04
3.6: 0.24 0.00 0.00 0.06
3.8: 0.23 0.00 0.00 0.06
4.0: 0.24 0.00 0.00 0.07
4.2: 0.35 0.01 0.00 0.11
4.4: 0.37 0.01 0.00 0.12
4.6: 0.41 0.01 0.00 0.14
4.8: 0.42 0.01 0.00 0.15
5.0: 0.49 0.01 0.00 0.19
5.2: 0.48 0.01 0.00 0.19
5.4: 0.54 0.01 0.00 0.22
5.6: 0.53 0.01 0.00 0.23
5.8: 0.55 0.01 0.01 0.24
6.0: 0.55 0.01 0.00 0.25
6.2: 0.56 0.01 0.00 0.27
6.4: 0.54 0.01 0.00 0.27
6.6: 0.59 0.01 0.00 0.30
6.8: 0.62 0.01 0.01 0.32
7.0: 0.60 0.01 0.01 0.32
7.2: 0.63 0.01 0.01 0.35
7.4: 0.63 0.01 0.01 0.35
7.6: 0.58 0.01 0.01 0.32

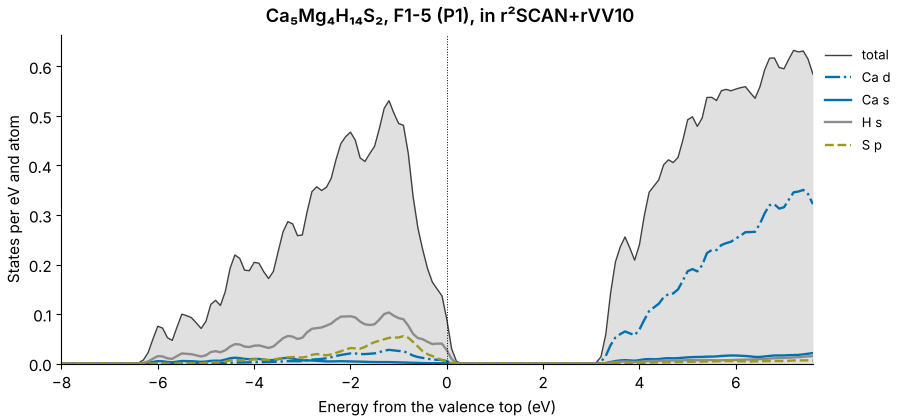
Density of states of F1-5, smeared by 0.1 eV. The gap on the k-mesh is 3.27 eV. The valence top has most weight on H s, and the conduction bottom on Ca d. No bands along a path were calculated for this cell of 50 atoms.

F1-SQS, a special quasirandom structure of polymorph F1, has 50 atoms in the cell that was calculated.
Its relaxation, from the learned potential's structure, with the volume in Å³/atom, the pressure in GPa, the largest force in eV/Å and the energy in meV/atom above the last step's:
12.500 0.00 0.080 +0.23
12.252 +0.95 0.149 +1.01
12.478 -0.08 0.105 +0.08
12.496 -0.17 0.074 +0.07
12.460 +0.03 0.071 +0.06
12.488 -0.09 0.055 +0.03
12.481 -0.09 0.013 0.00
Relaxed:
P1; a 7.139, b 9.157, c 10.077, α 77.4, β 81.6, γ 77.4
Ca 0.817 0.297 0.498
Ca 0.100 0.371 0.208
Ca 0.732 0.734 0.267
Ca 0.046 0.980 0.721
Ca 0.688 0.352 0.822
Ca 0.401 0.026 0.446
Ca 0.457 0.070 0.081
Ca 0.281 0.386 0.532
Ca 0.600 0.363 0.206
Ca 0.241 0.720 0.249
Mg 0.893 0.995 0.366
Mg 0.972 0.069 0.031
Mg 0.573 0.676 0.956
Mg 0.418 0.646 0.617
Mg 0.059 0.678 0.953
Mg 0.832 0.696 0.613
Mg 0.537 0.034 0.754
Mg 0.177 0.332 0.876
H 0.625 0.722 0.493
H 0.954 0.767 0.420
H 0.879 0.210 0.290
H 0.612 0.640 0.754
H 0.309 0.850 0.621
H 0.792 0.476 0.316
H 0.559 0.431 0.614
H 0.318 0.122 0.647
H 0.917 0.466 0.615
H 0.020 0.034 0.498
H 0.755 0.155 0.700
H 0.023 0.648 0.157
H 0.154 0.191 0.056
H 0.014 0.937 0.201
H 0.235 0.473 0.719
H 0.304 0.629 0.469
H 0.378 0.198 0.244
H 0.008 0.734 0.737
H 0.680 0.927 0.610
H 0.301 0.469 0.304
H 0.126 0.268 0.433
H 0.554 0.235 0.439
H 0.003 0.194 0.841
H 0.405 0.891 0.270
H 0.439 0.194 0.858
H 0.542 0.641 0.158
H 0.714 0.191 0.051
H 0.667 0.982 0.304
S 0.277 0.882 0.939
S 0.870 0.476 0.984
S 0.764 0.893 0.954
S 0.364 0.472 0.990
Ca has 5 to 9 H/S at 2.16–3.17 Å (uncounted ones from 2.46); Mg has 5 or 6 H/S at 1.85–2.81 Å (uncounted ones from 2.10).
By those neighbours, the Ca polyhedra share corners, edges and faces with one another and form a three-dimensional network; the Mg polyhedra share corners and edges with one another and form a three-dimensional network. All the bonds between cations and anions together form a three-dimensional network.

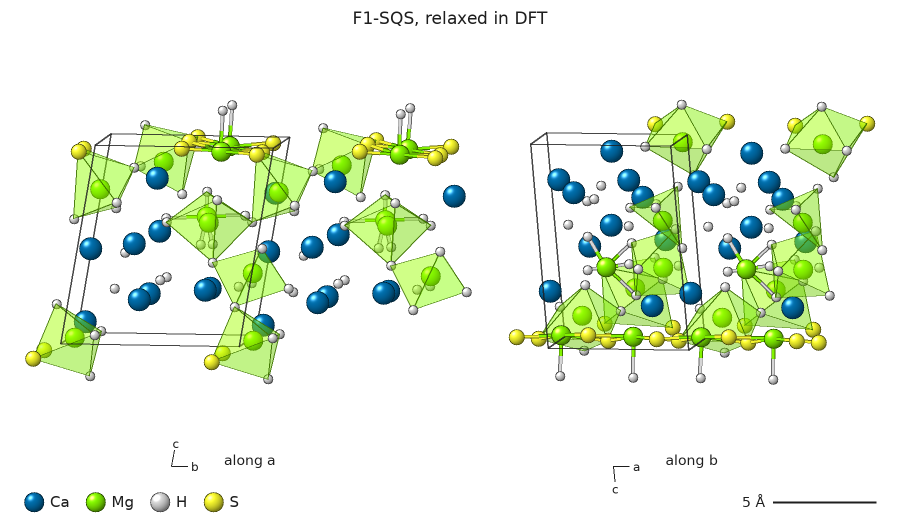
F1-SQS, relaxed in DFT, seen along a (left) and along b (right), with its conventional cell outlined. Polyhedra are drawn round Mg where four to nine neighbours enclose it, and the bonds of Ca are left out.

Volume 12.48 Å³/atom. Energy +40.4 meV/atom above DFT's lowest, where the learned potential had +39.5 above its own lowest of these.
On the final k-mesh, 4×3×3, the largest force is 0.016 eV/Å.
The gap is 3.23 eV, and the smallest direct one 3.24 eV.
The valence top lies at k = (0.250, -0.333, 0.333) in the calculated cell's axes, and is, by the weights at the k-mesh's own edge, 71% H s, 16% Ca d and 7% S p. Its inverse masses along x, y and z are 0.42, 0.61 and 0.13 per electron mass.
The conduction bottom lies at k = (0.000, 0.333, 0.000) in the calculated cell's axes, and is, by the weights at the k-mesh's own edge, 68% Ca d, 13% Ca s, 5% H s, 5% Mg s and 3% H p. Its inverse masses along x, y and z are 0.65, 0.32 and 0.32 per electron mass.
The relaxation and the bands in r²SCAN+rVV10 took 3399 s on 16 CPU cores (AMD EPYC).
In our DFT code, on that code's own k-mesh, r²SCAN without rVV10 gives a gap of 3.24 eV and the hybrid with 23.0% exact exchange 4.72 eV. That share is 1/ε∞, with ε∞ = 4.35 from r²SCAN's linear response for F1-1. Adding the shift gives 4.71 eV.
The density of states per eV and atom, smeared by 0.1 eV, against the energy in eV from the valence top. An orbital's share counts only what lies in the atoms' spheres. Energies with no states are left out. Columns: total, H s, S p, Ca d.
-5.6: 0.04 0.01 0.00 0.00
-5.4: 0.09 0.02 0.00 0.00
-5.2: 0.11 0.02 0.00 0.00
-5.0: 0.12 0.02 0.00 0.00
-4.8: 0.10 0.02 0.00 0.00
-4.6: 0.11 0.02 0.00 0.00
-4.4: 0.13 0.02 0.01 0.00
-4.2: 0.15 0.02 0.01 0.00
-4.0: 0.18 0.03 0.01 0.00
-3.8: 0.23 0.04 0.01 0.00
-3.6: 0.18 0.03 0.01 0.00
-3.4: 0.19 0.03 0.01 0.00
-3.2: 0.24 0.04 0.01 0.00
-3.0: 0.26 0.05 0.01 0.00
-2.8: 0.29 0.05 0.02 0.01
-2.6: 0.28 0.05 0.02 0.01
-2.4: 0.32 0.06 0.02 0.01
-2.2: 0.38 0.08 0.02 0.01
-2.0: 0.37 0.08 0.02 0.01
-1.8: 0.39 0.08 0.02 0.01
-1.6: 0.42 0.09 0.03 0.02
-1.4: 0.48 0.10 0.04 0.02
-1.2: 0.54 0.10 0.05 0.03
-1.0: 0.55 0.11 0.05 0.03
-0.8: 0.48 0.10 0.05 0.03
-0.6: 0.43 0.08 0.05 0.02
-0.4: 0.43 0.09 0.05 0.02
-0.2: 0.32 0.08 0.03 0.02
0.0: 0.15 0.04 0.01 0.01
0.2: 0.01 0.00 0.00 0.00
3.2: 0.04 0.00 0.00 0.01
3.4: 0.10 0.00 0.00 0.03
3.6: 0.09 0.00 0.00 0.02
3.8: 0.20 0.00 0.00 0.05
4.0: 0.22 0.00 0.00 0.05
4.2: 0.29 0.00 0.00 0.08
4.4: 0.34 0.01 0.00 0.11
4.6: 0.36 0.01 0.00 0.12
4.8: 0.37 0.01 0.00 0.13
5.0: 0.37 0.01 0.00 0.13
5.2: 0.43 0.01 0.00 0.15
5.4: 0.45 0.01 0.00 0.17
5.6: 0.52 0.01 0.00 0.20
5.8: 0.51 0.01 0.00 0.21
6.0: 0.54 0.01 0.00 0.23
6.2: 0.56 0.01 0.00 0.25
6.4: 0.59 0.01 0.00 0.27
6.6: 0.56 0.01 0.00 0.27
6.8: 0.55 0.01 0.00 0.27
7.0: 0.60 0.01 0.00 0.30
7.2: 0.62 0.01 0.00 0.32
7.4: 0.58 0.01 0.00 0.31
7.6: 0.64 0.01 0.01 0.35
7.8: 0.60 0.01 0.01 0.33

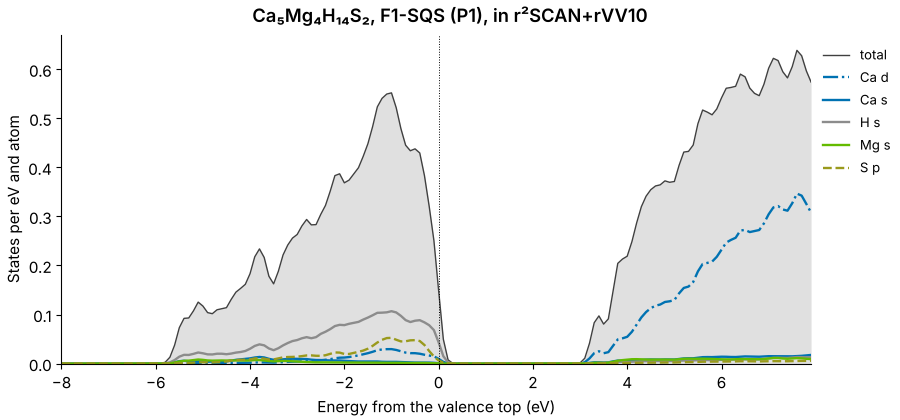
Density of states of F1-SQS, smeared by 0.1 eV. The gap on the k-mesh is 3.23 eV. The valence top has most weight on H s, and the conduction bottom on Ca d. No bands along a path were calculated for this cell of 50 atoms.

F3-1, one ordering of polymorph F3, has 50 atoms in the cell that was calculated.
Its relaxation, from the learned potential's structure, with the volume in Å³/atom, the pressure in GPa, the largest force in eV/Å and the energy in meV/atom above the last step's:
12.030 -0.01 0.063 +0.21
11.791 +1.02 0.065 +0.93
12.022 -0.10 0.037 0.00
Relaxed:
P1; a 7.321, b 8.899, c 9.748, α 79.5, β 78.1, γ 77.8
Ca 0.927 0.069 0.069
Ca 0.371 0.755 0.618
Ca 0.719 0.717 0.264
Ca 0.044 0.116 0.679
Ca 0.659 0.395 0.850
Ca 0.431 0.070 0.074
Ca 0.884 0.731 0.626
Ca 0.231 0.715 0.270
Ca 0.521 0.117 0.690
Ca 0.152 0.392 0.871
Mg 0.959 0.020 0.395
Mg 0.751 0.434 0.521
Mg 0.545 0.738 0.947
Mg 0.109 0.341 0.255
Mg 0.517 0.052 0.389
Mg 0.327 0.427 0.505
Mg 0.048 0.735 0.951
Mg 0.597 0.366 0.200
H 0.680 0.659 0.503
H 0.939 0.800 0.385
H 0.803 0.183 0.271
H 0.600 0.670 0.764
H 0.484 0.804 0.130
H 0.860 0.461 0.331
H 0.531 0.255 0.464
H 0.355 0.025 0.566
H 0.482 0.465 0.642
H 0.038 0.199 0.436
H 0.755 0.249 0.653
H 0.985 0.796 0.132
H 0.133 0.238 0.091
H 0.145 0.983 0.228
H 0.240 0.287 0.665
H 0.205 0.636 0.517
H 0.387 0.211 0.260
H 0.122 0.653 0.773
H 0.070 0.913 0.562
H 0.186 0.461 0.362
H 0.900 0.468 0.658
H 0.712 0.979 0.518
H 0.945 0.242 0.868
H 0.432 0.848 0.381
H 0.440 0.245 0.873
H 0.507 0.527 0.328
H 0.648 0.233 0.056
H 0.666 0.981 0.216
S 0.265 0.940 0.878
S 0.817 0.537 0.028
S 0.772 0.936 0.864
S 0.326 0.528 0.044
Ca has 7 to 9 H/S at 2.20–3.15 Å (uncounted ones from 2.54); Mg has 5 or 6 H/S at 1.84–2.84 Å (uncounted ones from 2.20).
By those neighbours, the Ca polyhedra share corners, edges and faces with one another and form a three-dimensional network; the Mg polyhedra share corners and edges with one another and form chains. All the bonds between cations and anions together form a three-dimensional network.

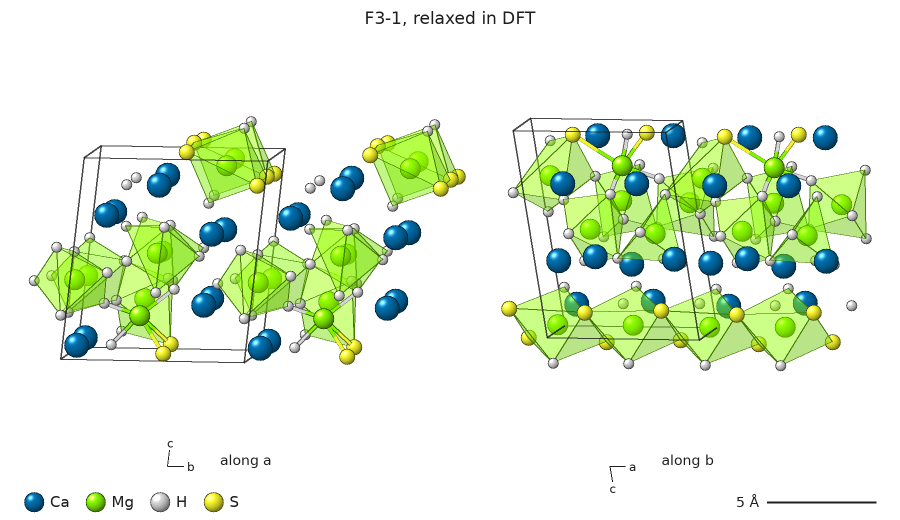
F3-1, relaxed in DFT, seen along a (left) and along b (right), with its conventional cell outlined. Polyhedra are drawn round Mg where four to nine neighbours enclose it, and the bonds of Ca are left out.

Volume 12.02 Å³/atom. Energy +5.1 meV/atom above DFT's lowest, where the learned potential had +6.6 above its own lowest of these.
On the final k-mesh, 4×3×3, the largest force is 0.047 eV/Å.
The gap is 3.41 eV, and the smallest direct one 3.60 eV.
The valence top lies at k = (0.000, -0.333, 0.333) in the calculated cell's axes, and is, by the weights at the k-mesh's own edge, 68% H s, 14% Ca d and 13% S p. Its inverse masses along x, y and z are 0.52, 0.83 and 0.46 per electron mass.
The conduction bottom lies at k = (0.500, 0.000, 0.000) in the calculated cell's axes, and is, by the weights at the k-mesh's own edge, 65% Ca d, 14% Mg s, 6% Ca s, 4% H p and 4% Mg p. Its inverse masses along x, y and z are 1.38, 0.56 and 0.21 per electron mass.
The relaxation and the bands in r²SCAN+rVV10 took 1339 s on 16 CPU cores (AMD EPYC).
In our DFT code, on that code's own k-mesh, r²SCAN without rVV10 gives a gap of 3.53 eV and the hybrid with 23.0% exact exchange 5.00 eV. That share is 1/ε∞, with ε∞ = 4.35 from r²SCAN's linear response for F1-1, since this one's own ε∞ wasn't calculated. Adding the shift gives 4.88 eV.
The density of states per eV and atom, smeared by 0.1 eV, against the energy in eV from the valence top. An orbital's share counts only what lies in the atoms' spheres. Energies with no states are left out. Columns: total, H s, S p, Ca d.
-6.4: 0.01 0.00 0.00 0.00
-6.2: 0.06 0.01 0.00 0.00
-6.0: 0.08 0.01 0.00 0.00
-5.8: 0.05 0.01 0.00 0.00
-5.6: 0.02 0.00 0.00 0.00
-5.4: 0.08 0.02 0.00 0.00
-5.2: 0.07 0.01 0.00 0.00
-5.0: 0.09 0.02 0.00 0.00
-4.8: 0.11 0.02 0.00 0.00
-4.6: 0.12 0.02 0.00 0.00
-4.4: 0.16 0.03 0.01 0.00
-4.2: 0.20 0.04 0.01 0.00
-4.0: 0.23 0.04 0.01 0.00
-3.8: 0.22 0.04 0.01 0.00
-3.6: 0.19 0.04 0.01 0.00
-3.4: 0.20 0.04 0.01 0.00
-3.2: 0.21 0.04 0.01 0.00
-3.0: 0.28 0.06 0.01 0.01
-2.8: 0.33 0.07 0.02 0.01
-2.6: 0.32 0.07 0.01 0.01
-2.4: 0.37 0.08 0.02 0.01
-2.2: 0.39 0.08 0.02 0.01
-2.0: 0.38 0.08 0.02 0.01
-1.8: 0.40 0.08 0.03 0.02
-1.6: 0.43 0.08 0.03 0.02
-1.4: 0.43 0.08 0.04 0.02
-1.2: 0.45 0.08 0.04 0.02
-1.0: 0.47 0.08 0.05 0.02
-0.8: 0.49 0.10 0.05 0.03
-0.6: 0.52 0.10 0.06 0.03
-0.4: 0.38 0.07 0.05 0.02
-0.2: 0.20 0.05 0.02 0.01
0.0: 0.07 0.02 0.00 0.00
3.4: 0.04 0.00 0.00 0.01
3.6: 0.11 0.00 0.00 0.03
3.8: 0.22 0.00 0.00 0.06
4.0: 0.28 0.00 0.00 0.08
4.2: 0.36 0.01 0.00 0.10
4.4: 0.33 0.00 0.00 0.10
4.6: 0.37 0.01 0.00 0.12
4.8: 0.40 0.01 0.00 0.13
5.0: 0.40 0.01 0.00 0.14
5.2: 0.41 0.01 0.00 0.15
5.4: 0.47 0.01 0.00 0.18
5.6: 0.49 0.01 0.00 0.19
5.8: 0.49 0.01 0.00 0.20
6.0: 0.47 0.01 0.00 0.20
6.2: 0.52 0.01 0.00 0.23
6.4: 0.54 0.01 0.00 0.25
6.6: 0.58 0.01 0.01 0.28
6.8: 0.60 0.01 0.01 0.30
7.0: 0.58 0.01 0.01 0.29
7.2: 0.62 0.01 0.01 0.33
7.4: 0.68 0.01 0.01 0.38
7.6: 0.73 0.02 0.01 0.41
7.8: 0.68 0.02 0.01 0.39

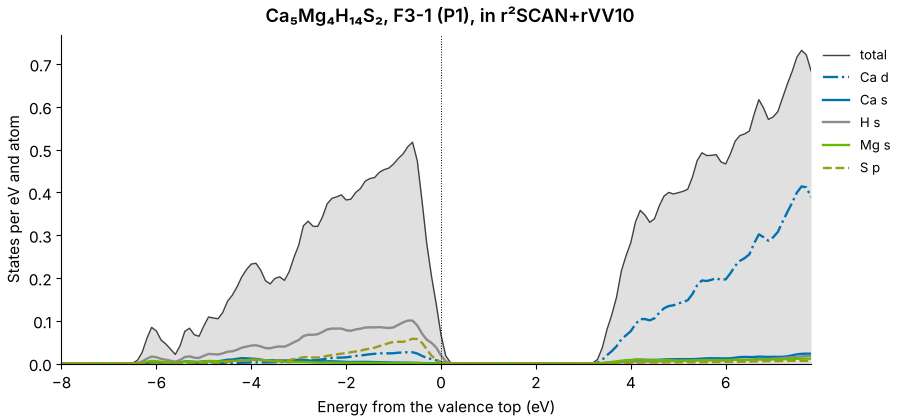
Density of states of F3-1, smeared by 0.1 eV. The gap on the k-mesh is 3.41 eV. The valence top has most weight on H s, and the conduction bottom on Ca d. No bands along a path were calculated for this cell of 50 atoms.

F3-15, an ordering of polymorph F3, has 50 atoms in the cell that was calculated.
Its relaxation, from the learned potential's structure, with the volume in Å³/atom, the pressure in GPa, the largest force in eV/Å and the energy in meV/atom above the last step's:
11.949 +0.01 0.054 +0.18
11.712 +1.09 0.056 +0.95
11.944 -0.09 0.028 0.00
Relaxed:
P1; a 7.275, b 8.833, c 9.758, α 80.1, β 80.0, γ 77.6
Ca 0.940 0.064 0.056
Ca 0.084 0.338 0.232
Ca 0.370 0.755 0.626
Ca 0.721 0.724 0.272
Ca 0.666 0.391 0.847
Ca 0.442 0.070 0.059
Ca 0.591 0.365 0.223
Ca 0.884 0.734 0.632
Ca 0.233 0.726 0.273
Ca 0.520 0.122 0.686
Mg 0.953 0.027 0.405
Mg 0.752 0.437 0.530
Mg 0.550 0.731 0.949
Mg 0.053 0.122 0.675
Mg 0.486 0.044 0.392
Mg 0.308 0.440 0.513
Mg 0.057 0.720 0.951
Mg 0.152 0.372 0.870
H 0.683 0.669 0.508
H 0.944 0.810 0.388
H 0.856 0.187 0.258
H 0.605 0.662 0.769
H 0.489 0.804 0.129
H 0.811 0.454 0.341
H 0.515 0.260 0.457
H 0.345 0.030 0.570
H 0.493 0.462 0.638
H 0.037 0.203 0.460
H 0.773 0.239 0.658
H 0.991 0.794 0.132
H 0.154 0.223 0.041
H 0.153 0.000 0.233
H 0.229 0.289 0.667
H 0.192 0.650 0.523
H 0.379 0.198 0.252
H 0.131 0.615 0.778
H 0.058 0.929 0.584
H 0.172 0.477 0.361
H 0.895 0.475 0.661
H 0.703 0.983 0.516
H 0.966 0.240 0.847
H 0.424 0.846 0.386
H 0.425 0.257 0.861
H 0.483 0.559 0.353
H 0.659 0.223 0.043
H 0.669 0.989 0.226
S 0.263 0.934 0.866
S 0.839 0.523 0.030
S 0.771 0.927 0.867
S 0.335 0.526 0.040
Ca has 8 or 9 H/S at 2.16–3.09 Å (uncounted ones from 2.91); Mg has 5 to 8 H/S at 1.81–3.13 Å (uncounted ones from 2.68).
By those neighbours, the Ca polyhedra share corners, edges and faces with one another and form a three-dimensional network; the Mg polyhedra share corners, edges and faces with one another and form sheets. All the bonds between cations and anions together form a three-dimensional network.

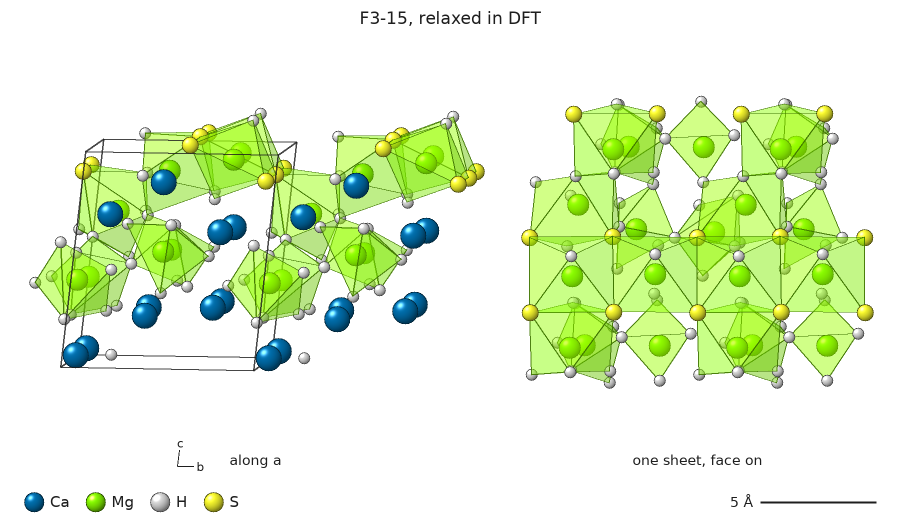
F3-15, relaxed in DFT, seen along a (left) and as one sheet, face on (right), with its conventional cell outlined. Polyhedra are drawn round Mg, and the bonds of Ca are left out.

Volume 11.94 Å³/atom. Energy +9.8 meV/atom above DFT's lowest, where the learned potential had +12.0 above its own lowest of these.
On the final k-mesh, 4×3×3, the largest force is 0.029 eV/Å.
The gap is 3.45 eV, and the smallest direct one 3.66 eV.
The valence top lies at k = (0.000, -0.333, 0.333) in the calculated cell's axes, and is, by the weights at the k-mesh's own edge, 67% H s, 14% Ca d and 13% S p. Its inverse masses along x, y and z are 0.59, 0.64 and 0.18 per electron mass.
The conduction bottom lies at k = (0.500, 0.000, 0.000) in the calculated cell's axes, and is, by the weights at the k-mesh's own edge, 63% Ca d, 16% Mg s, 5% Ca s, 4% H p and 3% Mg p. Its inverse masses along x, y and z are 1.24, 0.39 and 0.27 per electron mass.
The relaxation and the bands in r²SCAN+rVV10 took 2258 s on 16 CPU cores (Intel(R) Xeon(R) Processor @ 2.80GHz).
In our DFT code, on that code's own k-mesh, r²SCAN without rVV10 gives a gap of 3.55 eV and the hybrid with 23.0% exact exchange 5.01 eV. That share is 1/ε∞, with ε∞ = 4.35 from r²SCAN's linear response for F1-1, since this one's own ε∞ wasn't calculated. Adding the shift gives 4.91 eV.
The density of states per eV and atom, smeared by 0.1 eV, against the energy in eV from the valence top. An orbital's share counts only what lies in the atoms' spheres. Energies with no states are left out. Columns: total, H s, S p, Ca d.
-6.2: 0.03 0.01 0.00 0.00
-6.0: 0.08 0.02 0.00 0.00
-5.8: 0.04 0.01 0.00 0.00
-5.6: 0.05 0.01 0.00 0.00
-5.4: 0.09 0.02 0.00 0.00
-5.2: 0.06 0.01 0.00 0.00
-5.0: 0.08 0.02 0.00 0.00
-4.8: 0.13 0.03 0.00 0.00
-4.6: 0.12 0.02 0.00 0.00
-4.4: 0.14 0.03 0.00 0.00
-4.2: 0.18 0.03 0.01 0.00
-4.0: 0.25 0.04 0.01 0.00
-3.8: 0.21 0.04 0.01 0.00
-3.6: 0.18 0.03 0.01 0.00
-3.4: 0.22 0.05 0.01 0.00
-3.2: 0.23 0.05 0.01 0.00
-3.0: 0.27 0.06 0.01 0.01
-2.8: 0.32 0.06 0.01 0.01
-2.6: 0.33 0.07 0.02 0.01
-2.4: 0.36 0.08 0.02 0.01
-2.2: 0.35 0.07 0.02 0.01
-2.0: 0.37 0.07 0.02 0.01
-1.8: 0.40 0.08 0.03 0.02
-1.6: 0.38 0.08 0.03 0.02
-1.4: 0.38 0.08 0.03 0.02
-1.2: 0.46 0.09 0.04 0.02
-1.0: 0.51 0.10 0.05 0.03
-0.8: 0.51 0.10 0.05 0.03
-0.6: 0.49 0.09 0.06 0.03
-0.4: 0.38 0.07 0.05 0.02
-0.2: 0.27 0.06 0.03 0.01
0.0: 0.10 0.03 0.01 0.01
3.4: 0.02 0.00 0.00 0.00
3.6: 0.11 0.00 0.00 0.03
3.8: 0.28 0.00 0.00 0.07
4.0: 0.28 0.00 0.00 0.07
4.2: 0.27 0.00 0.00 0.07
4.4: 0.32 0.01 0.00 0.10
4.6: 0.33 0.00 0.00 0.10
4.8: 0.35 0.01 0.00 0.12
5.0: 0.41 0.01 0.00 0.14
5.2: 0.43 0.01 0.00 0.15
5.4: 0.46 0.01 0.00 0.17
5.6: 0.48 0.01 0.00 0.19
5.8: 0.53 0.01 0.00 0.22
6.0: 0.53 0.01 0.00 0.23
6.2: 0.50 0.01 0.00 0.22
6.4: 0.55 0.01 0.00 0.25
6.6: 0.52 0.01 0.00 0.25
6.8: 0.55 0.01 0.01 0.28
7.0: 0.58 0.01 0.01 0.30
7.2: 0.63 0.01 0.01 0.33
7.4: 0.65 0.01 0.01 0.35
7.6: 0.66 0.02 0.01 0.37
7.8: 0.64 0.02 0.01 0.36

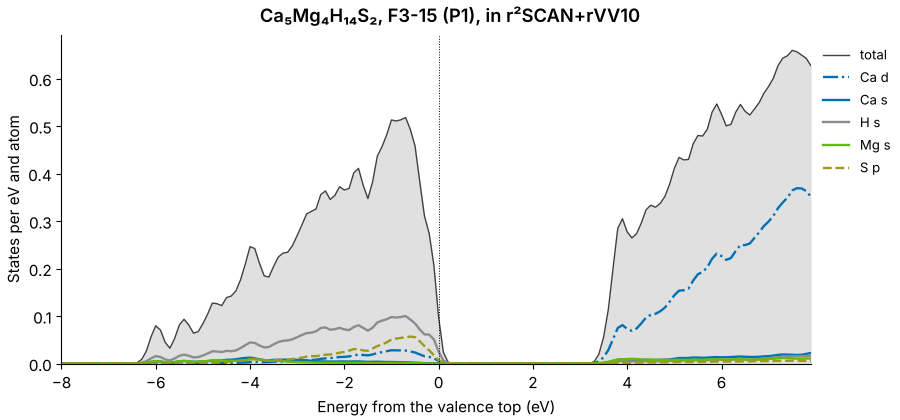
Density of states of F3-15, smeared by 0.1 eV. The gap on the k-mesh is 3.45 eV. The valence top has most weight on H s, and the conduction bottom on Ca d. No bands along a path were calculated for this cell of 50 atoms.
